# The search for the structures of Er3Al4O4F13

The nominal charges in Er3Al4O4F13 are Er +3, Al +3, O -2 and F -1. A search relaxed 33796 starts, in cells of up to 48 atoms, and found 4480 distinct states, numbered from the lowest. These energies come from a learned interatomic potential, not from DFT, and are for static structures at zero pressure. They are in meV per atom above the lowest state. A structure is given by its space group, its conventional cell in Å and degrees, and one atom of each site, with its Wyckoff position and fractional coordinates. Wave vectors and meshes refer to the primitive cell that was calculated, which isn't always the one printed. An atom's neighbours are those within 1.2 times the distance of its nearest, with each distance scaled by the two atoms' covalent radii, and any within the sum of those radii.

## The course of the search

Of the states, 9 lie within 5 meV/atom of the lowest, 17 within 10, 348 within 25, 2364 within 50 and 3622 within 100. After the first search, 3 more lineages each began from starts of their own, and then all were merged. Before the merger the first search ended at +27.6 meV/atom, and the others at +2.6, 0.0 and +11.1. No start reached the lowest state directly: it came from changing or reordering another, so a lower state may well exist. Within 50 meV/atom of it, starts reached 2352 states, 1845 of them only once and 173 twice. By the Chao1 estimate about 9776 more in that range were missed.

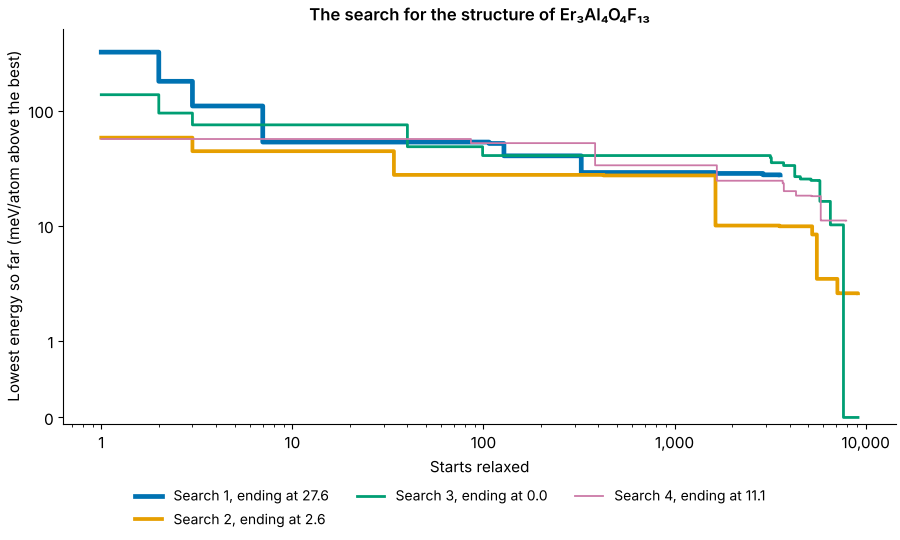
The lowest energy against the number of starts in 4 independent searches, which ended at 27.6, 2.6, 0.0 and 11.1 meV/atom above the lowest state. They were then merged, and 3,960 more starts, not shown, found nothing lower. The energy axis is linear up to 1 meV/atom and logarithmic above.

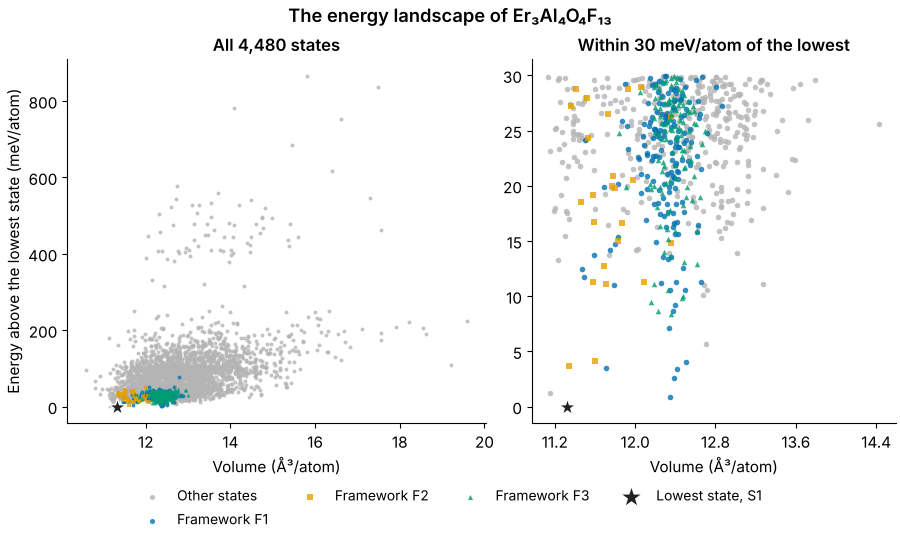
The energy and volume of the 4,480 states that the search relaxed fully, of which 673 lie within 30 meV/atom of the lowest. The lowest, S1, has space group P1 and 11.32 Å³/atom. Only the lower starts were followed to the end, so high states are under-counted. A framework's colour marks any state that loosely matches its geometry, in a cell of any size.

## The low-lying structures

S1, with 24 atoms in the cell that was calculated:
P1; a 4.760, b 7.241, c 8.349, α 79.5, β 73.8, γ 87.8
Er 0.216 0.379 0.552
Er 0.692 0.815 0.167
Er 0.358 0.890 0.645
Al 0.693 0.485 0.880
Al 0.960 0.089 0.369
Al 0.198 0.140 0.964
Al 0.093 0.463 0.137
O 0.349 0.366 0.981
O 0.088 0.328 0.333
O 0.940 0.075 0.164
O 0.801 0.546 0.054
F 0.296 0.941 0.362
F 0.173 0.684 0.172
F 0.511 0.588 0.386
F 0.057 0.920 0.905
F 0.993 0.078 0.594
F 0.730 0.457 0.660
F 0.395 0.161 0.741
F 0.579 0.720 0.819
F 0.143 0.622 0.693
F 0.775 0.856 0.454
F 0.491 0.004 0.006
F 0.577 0.168 0.452
F 0.935 0.283 0.863
Er has 7 or 8 O/F at 2.12–2.45 Å (uncounted ones from 2.55); Al has 4 to 6 O/F at 1.74–1.94 Å.
Volume 11.32 Å³/atom. Energy 0.0 meV/atom.
By those neighbours, the Er polyhedra share corners and faces with one another and form sheets; the Al polyhedra share corners with one another and form chains. All the bonds between cations and anions together form a three-dimensional network.

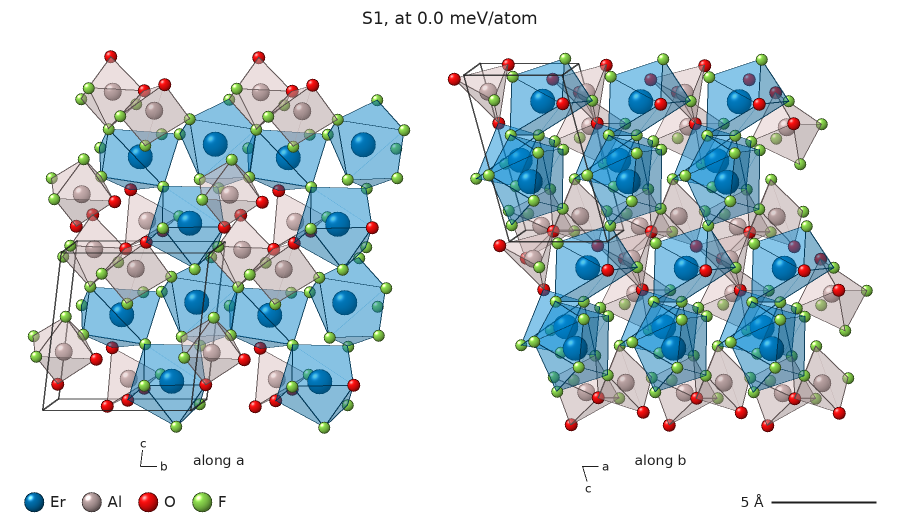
S1, at 0.0 meV/atom, seen along a (left) and along b (right), with its conventional cell outlined. Polyhedra are drawn round Er and Al.

S2, with 48 atoms in the cell that was calculated:
P1; a 5.073, b 9.806, c 12.246, α 93.0, β 101.1, γ 96.0
Er 0.058 0.330 0.037
Er 0.656 0.232 0.466
Er 0.399 0.310 0.802
Er 0.008 0.826 0.031
Er 0.666 0.732 0.469
Er 0.441 0.808 0.793
Al 0.963 0.047 0.850
Al 0.662 0.457 0.232
Al 0.231 0.512 0.542
Al 0.475 0.047 0.993
Al 0.909 0.538 0.850
Al 0.617 0.956 0.231
Al 0.231 0.008 0.533
Al 0.531 0.555 0.995
O 0.209 0.925 0.893
O 0.433 0.460 0.111
O 0.241 0.173 0.951
O 0.730 0.429 0.944
O 0.213 0.459 0.900
O 0.385 0.968 0.112
O 0.734 0.960 0.941
O 0.707 0.668 0.893
F 0.284 0.095 0.410
F 0.507 0.420 0.521
F 0.728 0.432 0.737
F 0.527 0.333 0.305
F 0.737 0.173 0.074
F 0.283 0.603 0.422
F 0.202 0.422 0.662
F 0.999 0.381 0.456
F 0.953 0.404 0.204
F 0.099 0.137 0.746
F 0.966 0.614 0.555
F 0.728 0.178 0.846
F 0.721 0.098 0.318
F 0.733 0.596 0.325
F 0.212 0.912 0.651
F 0.760 0.933 0.738
F 0.507 0.828 0.304
F 0.818 0.644 0.102
F 0.514 0.918 0.516
F 0.467 0.155 0.608
F 0.003 0.875 0.446
F 0.899 0.910 0.189
F 0.083 0.657 0.778
F 0.959 0.108 0.538
F 0.327 0.694 0.011
F 0.474 0.659 0.622
Er has 6 or 7 O/F at 2.14–2.53 Å; Al has 4 to 6 O/F at 1.68–1.99 Å.
Volume 12.35 Å³/atom. Energy +0.9 meV/atom.
By those neighbours, the Er polyhedra share corners and edges with one another and form isolated groups and chains; the Al polyhedra share corners and edges with one another and form isolated groups and chains. All the bonds between cations and anions together form a three-dimensional network.

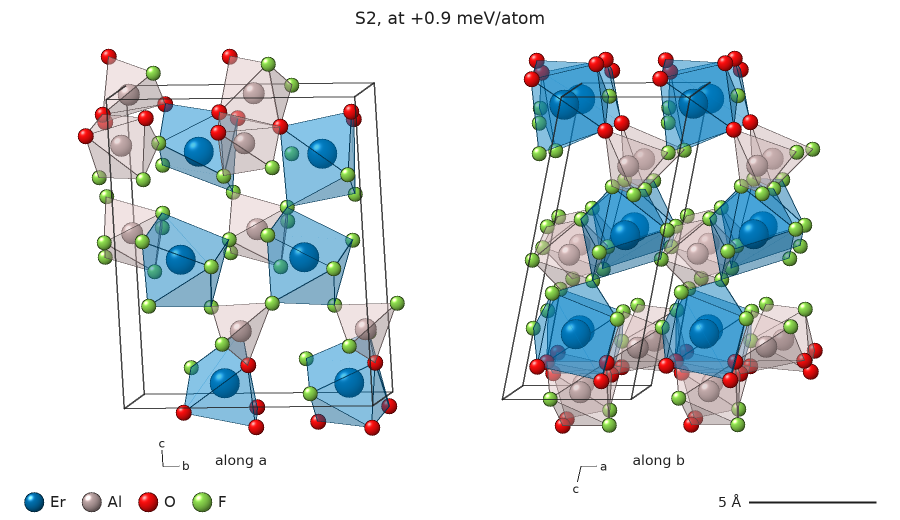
S2, at +0.9 meV/atom, seen along a (left) and along b (right), with its conventional cell outlined. Polyhedra are drawn round Er and Al.

S3, with 24 atoms in the cell that was calculated:
P1; a 4.714, b 7.283, c 8.170, α 81.8, β 74.6, γ 88.0
Er 0.249 0.373 0.555
Er 0.694 0.819 0.163
Er 0.335 0.865 0.630
Al 0.699 0.484 0.869
Al 0.966 0.107 0.360
Al 0.203 0.134 0.953
Al 0.105 0.467 0.130
O 0.354 0.362 0.970
O 0.107 0.340 0.327
O 0.944 0.079 0.153
O 0.793 0.543 0.058
F 0.306 0.961 0.346
F 0.185 0.689 0.165
F 0.455 0.635 0.419
F 0.049 0.913 0.894
F 0.009 0.091 0.584
F 0.692 0.443 0.651
F 0.406 0.133 0.731
F 0.555 0.711 0.814
F 0.081 0.606 0.716
F 0.783 0.875 0.450
F 0.494 0.000 0.001
F 0.597 0.195 0.431
F 0.943 0.279 0.847
Er has 7 or 8 O/F at 2.11–2.52 Å (uncounted ones from 2.57); Al has 4 or 6 O/F at 1.74–2.05 Å.
Volume 11.15 Å³/atom. Energy +1.2 meV/atom.
By those neighbours, the Er polyhedra share corners and edges with one another and form sheets; the Al polyhedra share corners with one another and form chains. All the bonds between cations and anions together form a three-dimensional network.

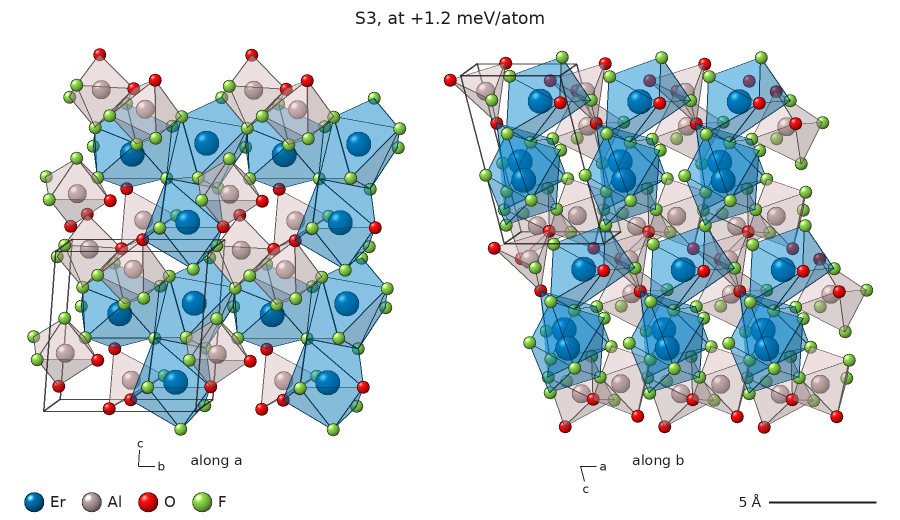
S3, at +1.2 meV/atom, seen along a (left) and along b (right), with its conventional cell outlined. Polyhedra are drawn round Er and Al.

S4, with 48 atoms in the cell that was calculated:
P1; a 5.118, b 9.713, c 12.102, α 83.8, β 87.1, γ 84.0
Er 0.096 0.634 0.967
Er 0.604 0.809 0.534
Er 0.045 0.887 0.211
Er 0.046 0.138 0.969
Er 0.602 0.314 0.530
Er 0.004 0.389 0.208
Al 0.630 0.535 0.774
Al 0.531 0.622 0.147
Al 0.074 0.592 0.462
Al 0.533 0.909 0.005
Al 0.587 0.039 0.770
Al 0.560 0.117 0.150
Al 0.079 0.091 0.462
Al 0.580 0.403 0.012
O 0.306 0.019 0.104
O 0.434 0.516 0.892
O 0.365 0.759 0.044
O 0.791 0.524 0.060
O 0.314 0.494 0.106
O 0.391 0.012 0.887
O 0.784 0.999 0.062
O 0.769 0.256 0.110
F 0.667 0.904 0.694
F 0.884 0.745 0.385
F 0.649 0.505 0.265
F 0.484 0.665 0.683
F 0.798 0.818 0.925
F 0.349 0.691 0.456
F 0.147 0.501 0.343
F 0.957 0.678 0.582
F 0.918 0.591 0.806
F 0.351 0.722 0.248
F 0.778 0.504 0.482
F 0.812 0.731 0.155
F 0.258 0.958 0.550
F 0.676 0.403 0.691
F 0.882 0.240 0.381
F 0.689 0.017 0.267
F 0.460 0.170 0.677
F 0.827 0.337 0.905
F 0.350 0.194 0.448
F 0.174 0.998 0.346
F 0.954 0.181 0.580
F 0.872 0.089 0.812
F 0.324 0.223 0.222
F 0.790 0.999 0.483
F 0.360 0.270 0.995
F 0.247 0.453 0.546
Er has 6 or 7 O/F at 2.15–2.54 Å; Al has 4 to 6 O/F at 1.69–1.96 Å.
Volume 12.38 Å³/atom. Energy +2.6 meV/atom.
By those neighbours, the Er polyhedra share corners and edges with one another and form isolated groups; the Al polyhedra share corners and edges with one another and form isolated groups and chains. All the bonds between cations and anions together form a three-dimensional network.

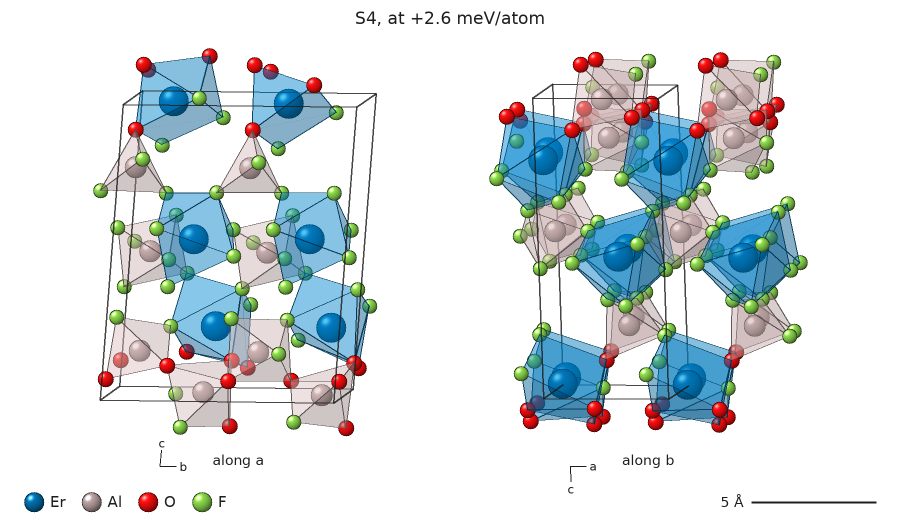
S4, at +2.6 meV/atom, seen along a (left) and along b (right), with its conventional cell outlined. Polyhedra are drawn round Er and Al.

S5, with 24 atoms in the cell that was calculated:
P1; a 4.861, b 5.097, c 12.164, α 87.4, β 83.7, γ 84.5
Er 0.736 0.900 0.032
Er 0.372 0.380 0.468
Er 0.223 0.957 0.787
Al 0.921 0.375 0.231
Al 0.766 0.445 0.861
Al 0.812 0.908 0.539
Al 0.194 0.434 0.999
O 0.007 0.678 0.896
O 0.987 0.575 0.116
O 0.513 0.578 0.974
O 0.997 0.198 0.940
F 0.187 0.306 0.310
F 0.509 0.101 0.617
F 0.986 0.323 0.739
F 0.660 0.514 0.321
F 0.348 0.151 0.080
F 0.608 0.635 0.549
F 0.991 0.826 0.656
F 0.639 0.029 0.420
F 0.813 0.091 0.191
F 0.552 0.630 0.767
F 0.991 0.203 0.521
F 0.557 0.144 0.858
F 0.085 0.732 0.453
Er has 6 or 7 O/F at 2.15–2.49 Å; Al has 4 to 6 O/F at 1.69–1.95 Å.
Volume 12.42 Å³/atom. Energy +3.4 meV/atom.
By those neighbours, the Er polyhedra share corners and edges with one another and form isolated groups; the Al polyhedra share corners and edges with one another and form isolated groups and chains. All the bonds between cations and anions together form a three-dimensional network.

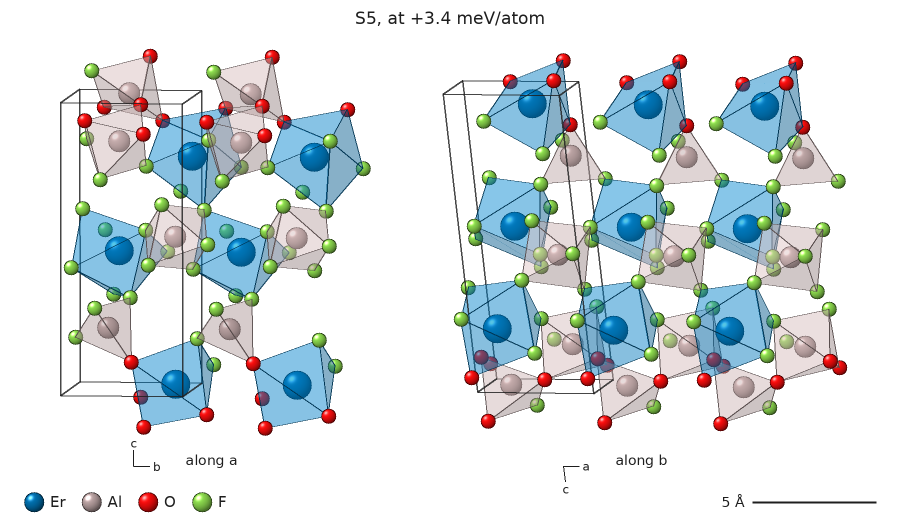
S5, at +3.4 meV/atom, seen along a (left) and along b (right), with its conventional cell outlined. Polyhedra are drawn round Er and Al.

S6, with 24 atoms in the cell that was calculated:
P1; a 4.867, b 5.150, c 11.391, α 83.1, β 83.7, γ 85.2
Er 0.561 0.479 0.080
Er 0.297 0.194 0.435
Er 0.298 0.479 0.778
Al 0.029 0.776 0.263
Al 0.681 0.964 0.861
Al 0.842 0.636 0.519
Al 0.180 0.986 0.997
O 0.397 0.748 0.906
O 0.246 0.786 0.131
O 0.461 0.208 0.946
O 0.091 0.577 0.391
F 0.846 0.820 0.998
F 0.009 0.080 0.309
F 0.089 0.409 0.610
F 0.571 0.133 0.730
F 0.472 0.249 0.246
F 0.979 0.254 0.063
F 0.034 0.904 0.550
F 0.591 0.659 0.647
F 0.734 0.682 0.219
F 0.904 0.712 0.797
F 0.657 0.358 0.493
F 0.000 0.154 0.851
F 0.607 0.854 0.438
Er has 7 O/F at 2.12–2.47 Å; Al has 4 or 6 O/F at 1.70–2.02 Å.
Volume 11.71 Å³/atom. Energy +3.5 meV/atom.
By those neighbours, the Er polyhedra share corners and edges with one another and form chains; the Al polyhedra share corners and edges with one another and form chains. All the bonds between cations and anions together form a three-dimensional network.

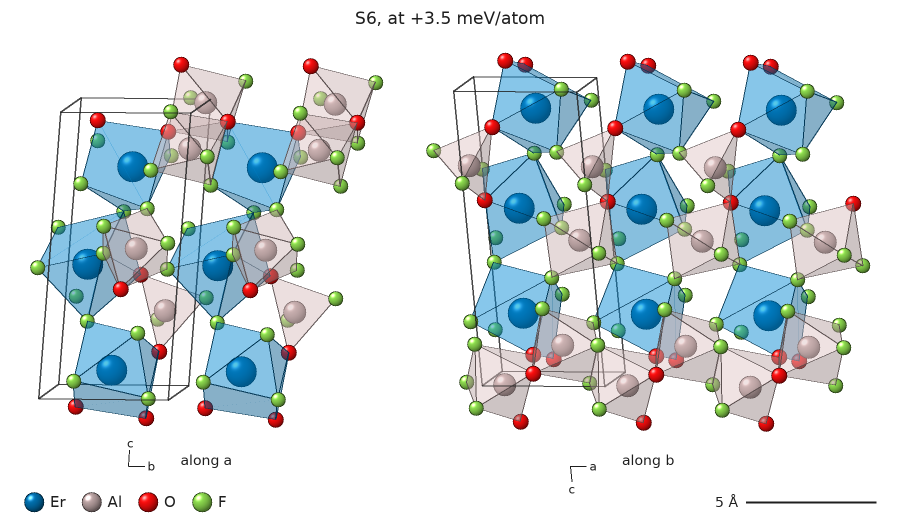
S6, at +3.5 meV/atom, seen along a (left) and along b (right), with its conventional cell outlined. Polyhedra are drawn round Er and Al.

S7, with 48 atoms in the cell that was calculated:
P1; a 4.779, b 7.274, c 15.811, α 97.5, β 90.3, γ 92.1
Er 0.378 0.357 0.222
Er 0.107 0.803 0.416
Er 0.256 0.856 0.186
Er 0.812 0.352 0.715
Er 0.590 0.815 0.918
Er 0.719 0.841 0.682
Al 0.760 0.480 0.074
Al 0.751 0.091 0.319
Al 0.201 0.127 0.021
Al 0.717 0.448 0.433
Al 0.244 0.465 0.562
Al 0.201 0.095 0.818
Al 0.697 0.113 0.521
Al 0.994 0.457 0.926
O 0.059 0.525 0.468
O 0.622 0.322 0.336
O 0.866 0.063 0.422
O 0.047 0.351 0.019
O 0.685 0.554 0.970
O 0.027 0.314 0.833
O 0.341 0.066 0.919
O 0.540 0.343 0.513
F 0.418 0.945 0.326
F 0.623 0.670 0.415
F 0.234 0.619 0.287
F 0.387 0.900 0.050
F 0.604 0.076 0.207
F 0.847 0.421 0.180
F 0.129 0.122 0.135
F 0.937 0.702 0.109
F 0.453 0.592 0.137
F 0.896 0.862 0.278
F 0.387 0.981 0.495
F 0.084 0.180 0.284
F 0.521 0.272 0.072
F 0.878 0.946 0.825
F 0.173 0.659 0.908
F 0.711 0.622 0.786
F 0.879 0.895 0.550
F 0.046 0.075 0.705
F 0.358 0.426 0.670
F 0.590 0.108 0.631
F 0.416 0.691 0.589
F 0.937 0.586 0.638
F 0.358 0.869 0.770
F 0.892 0.985 0.000
F 0.511 0.199 0.782
F 0.005 0.261 0.575
Er has 7 or 8 O/F at 2.11–2.49 Å; Al has 4 to 6 O/F at 1.71–2.05 Å (uncounted ones from 2.01).
Volume 11.35 Å³/atom. Energy +3.7 meV/atom.
By those neighbours, the Er polyhedra share corners, edges and faces with one another and form sheets; the Al polyhedra share corners and edges with one another and form chains. All the bonds between cations and anions together form a three-dimensional network.

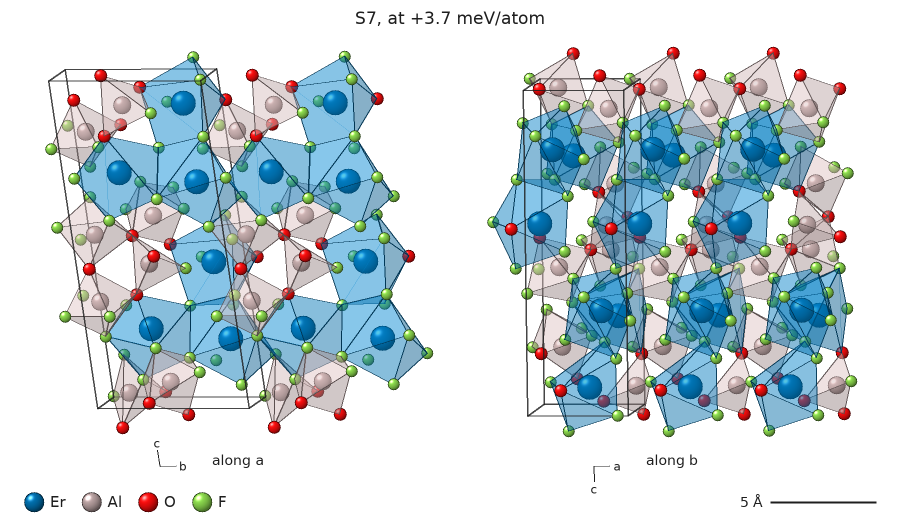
S7, at +3.7 meV/atom, seen along a (left) and along b (right), with its conventional cell outlined. Polyhedra are drawn round Er and Al.

S8, with 24 atoms in the cell that was calculated:
P1; a 4.912, b 5.096, c 12.398, α 101.6, β 96.0, γ 95.4
Er 0.452 0.195 0.033
Er 0.267 0.838 0.470
Er 0.440 0.606 0.786
Al 0.679 0.817 0.235
Al 0.894 0.141 0.865
Al 0.834 0.406 0.538
Al 0.879 0.643 0.004
O 0.635 0.376 0.896
O 0.692 0.591 0.116
O 0.714 0.895 0.941
O 0.100 0.379 0.985
F 0.967 0.892 0.329
F 0.650 0.684 0.516
F 0.078 0.318 0.776
F 0.432 0.699 0.305
F 0.151 0.892 0.081
F 0.042 0.144 0.555
F 0.647 0.389 0.652
F 0.008 0.453 0.421
F 0.620 0.117 0.203
F 0.694 0.935 0.741
F 0.135 0.651 0.618
F 0.178 0.915 0.862
F 0.564 0.171 0.452
Er has 6 or 7 O/F at 2.13–2.50 Å (uncounted ones from 2.48); Al has 4 to 6 O/F at 1.70–1.93 Å.
Volume 12.51 Å³/atom. Energy +4.0 meV/atom.
By those neighbours, the Er polyhedra share corners with one another and form chains; the Al polyhedra share corners and edges with one another and form isolated groups and chains. All the bonds between cations and anions together form a three-dimensional network.

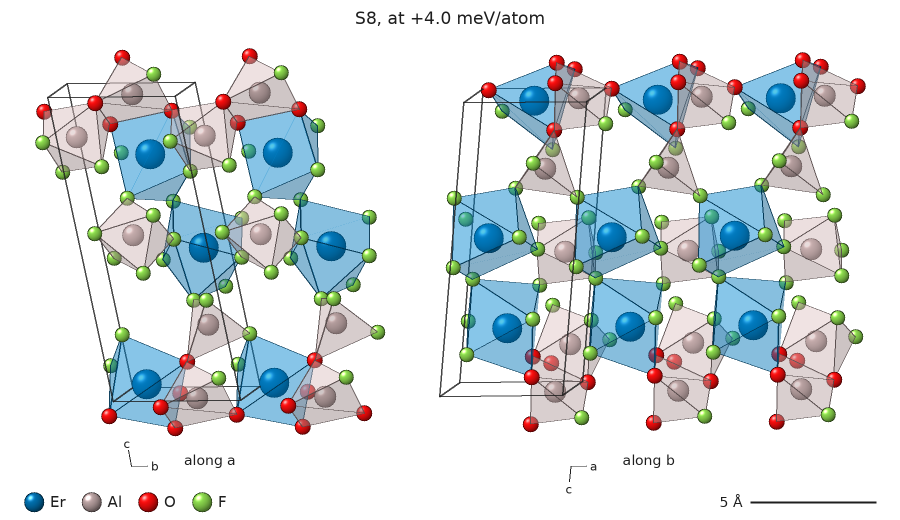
S8, at +4.0 meV/atom, seen along a (left) and along b (right), with its conventional cell outlined. Polyhedra are drawn round Er and Al.

S9, with 24 atoms in the cell that was calculated:
P1; a 4.871, b 7.265, c 8.233, α 95.7, β 105.8, γ 92.2
Er 0.393 0.350 0.430
Er 0.347 0.817 0.835
Er 0.267 0.847 0.370
Al 0.662 0.477 0.145
Al 0.874 0.097 0.638
Al 0.049 0.122 0.042
Al 0.764 0.455 0.852
O 0.504 0.557 0.937
O 0.706 0.310 0.667
O 0.099 0.067 0.840
O 0.893 0.346 0.037
F 0.561 0.943 0.652
F 0.939 0.651 0.814
F 0.347 0.621 0.564
F 0.265 0.898 0.099
F 0.615 0.075 0.411
F 0.833 0.415 0.355
F 0.082 0.113 0.269
F 0.880 0.695 0.219
F 0.413 0.589 0.263
F 0.998 0.876 0.550
F 0.725 0.980 0.998
F 0.148 0.206 0.569
F 0.412 0.270 0.140
Er has 7 or 8 O/F at 2.15–2.53 Å (uncounted ones from 2.58); Al has 4 or 6 O/F at 1.71–2.00 Å.
Volume 11.60 Å³/atom. Energy +4.1 meV/atom.
By those neighbours, the Er polyhedra share corners and edges with one another and form sheets; the Al polyhedra share corners and edges with one another and form chains. All the bonds between cations and anions together form a three-dimensional network.

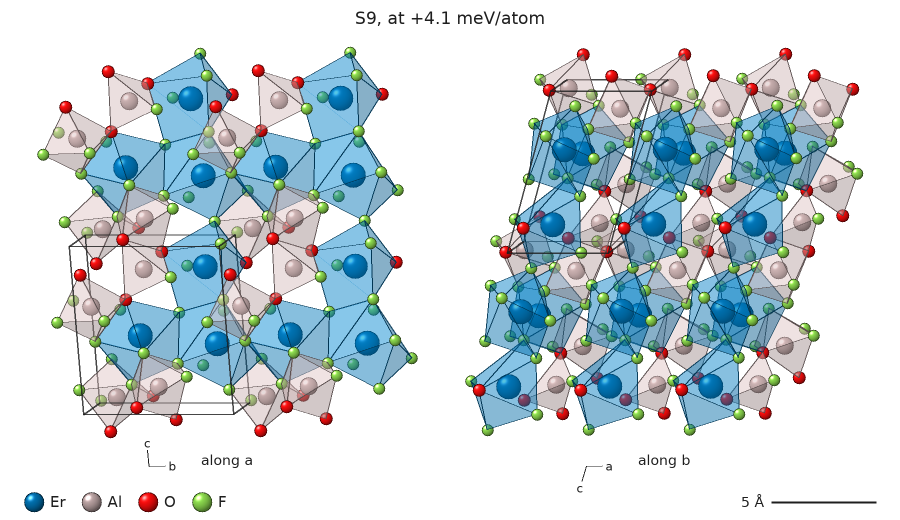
S9, at +4.1 meV/atom, seen along a (left) and along b (right), with its conventional cell outlined. Polyhedra are drawn round Er and Al.

S10, with 48 atoms in the cell that was calculated:
P1; a 5.010, b 9.974, c 12.386, α 84.8, β 83.7, γ 83.9
Er 0.079 0.636 0.963
Er 0.617 0.803 0.541
Er 0.478 0.618 0.187
Er 0.030 0.139 0.965
Er 0.619 0.305 0.541
Er 0.523 0.110 0.193
Al 0.040 0.885 0.145
Al 0.632 0.545 0.769
Al 0.097 0.586 0.465
Al 0.509 0.912 0.999
Al 0.974 0.392 0.145
Al 0.592 0.045 0.766
Al 0.100 0.085 0.468
Al 0.561 0.404 0.002
O 0.263 0.017 0.097
O 0.432 0.519 0.889
O 0.294 0.778 0.045
O 0.775 0.518 0.052
O 0.266 0.484 0.097
O 0.389 0.013 0.885
O 0.781 0.983 0.054
O 0.769 0.269 0.101
F 0.679 0.910 0.692
F 0.841 0.699 0.403
F 0.785 0.463 0.256
F 0.465 0.676 0.696
F 0.756 0.801 0.924
F 0.309 0.721 0.466
F 0.267 0.539 0.338
F 0.925 0.645 0.592
F 0.925 0.591 0.805
F 0.254 0.803 0.244
F 0.884 0.452 0.473
F 0.835 0.741 0.153
F 0.325 0.979 0.549
F 0.686 0.412 0.690
F 0.843 0.195 0.404
F 0.838 0.966 0.253
F 0.443 0.179 0.693
F 0.821 0.333 0.900
F 0.302 0.225 0.469
F 0.300 0.041 0.347
F 0.918 0.143 0.594
F 0.879 0.087 0.812
F 0.184 0.268 0.215
F 0.891 0.950 0.476
F 0.349 0.269 0.989
F 0.326 0.479 0.542
Er has 6 or 7 O/F at 2.14–2.45 Å; Al has 4 to 6 O/F at 1.69–2.03 Å.
Volume 12.71 Å³/atom. Energy +5.6 meV/atom.
By those neighbours, the Er polyhedra share corners and edges with one another and form isolated groups and chains; the Al polyhedra share corners and edges with one another and form isolated groups and chains. All the bonds between cations and anions together form a three-dimensional network.

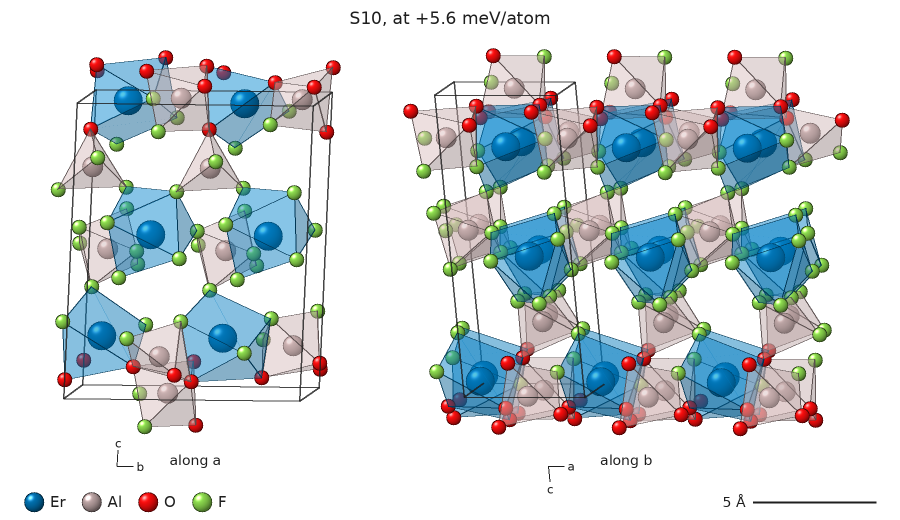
S10, at +5.6 meV/atom, seen along a (left) and along b (right), with its conventional cell outlined. Polyhedra are drawn round Er and Al.

S11, with 48 atoms in the cell that was calculated:
P1; a 5.097, b 9.773, c 12.091, α 81.8, β 89.4, γ 83.6
Er 0.105 0.637 0.968
Er 0.510 0.840 0.535
Er 0.099 0.865 0.210
Er 0.058 0.137 0.966
Er 0.504 0.346 0.531
Er 0.051 0.366 0.203
Al 0.612 0.550 0.773
Al 0.575 0.612 0.145
Al 0.039 0.589 0.466
Al 0.554 0.906 0.005
Al 0.575 0.054 0.768
Al 0.603 0.104 0.150
Al 0.039 0.089 0.463
Al 0.594 0.400 0.010
O 0.338 0.013 0.106
O 0.433 0.521 0.893
O 0.387 0.757 0.047
O 0.818 0.513 0.055
O 0.347 0.488 0.111
O 0.397 0.017 0.887
O 0.814 0.991 0.059
O 0.798 0.246 0.105
F 0.643 0.930 0.685
F 0.870 0.698 0.558
F 0.723 0.492 0.261
F 0.448 0.693 0.694
F 0.800 0.820 0.920
F 0.332 0.674 0.476
F 0.938 0.717 0.352
F 0.163 0.467 0.586
F 0.909 0.599 0.805
F 0.422 0.703 0.253
F 0.763 0.494 0.465
F 0.865 0.721 0.139
F 0.174 0.973 0.583
F 0.644 0.431 0.683
F 0.925 0.209 0.344
F 0.748 0.992 0.263
F 0.423 0.196 0.687
F 0.814 0.334 0.900
F 0.327 0.180 0.466
F 0.230 0.958 0.382
F 0.863 0.200 0.551
F 0.871 0.097 0.807
F 0.386 0.204 0.230
F 0.769 0.989 0.468
F 0.354 0.275 0.001
F 0.223 0.462 0.384
Er has 6 or 7 O/F at 2.13–2.51 Å (uncounted ones from 2.58); Al has 4 to 6 O/F at 1.68–1.97 Å.
Volume 12.34 Å³/atom. Energy +7.1 meV/atom.
By those neighbours, the Er polyhedra share corners and edges with one another and form isolated groups; the Al polyhedra share corners and edges with one another and form isolated groups and chains. All the bonds between cations and anions together form a three-dimensional network.

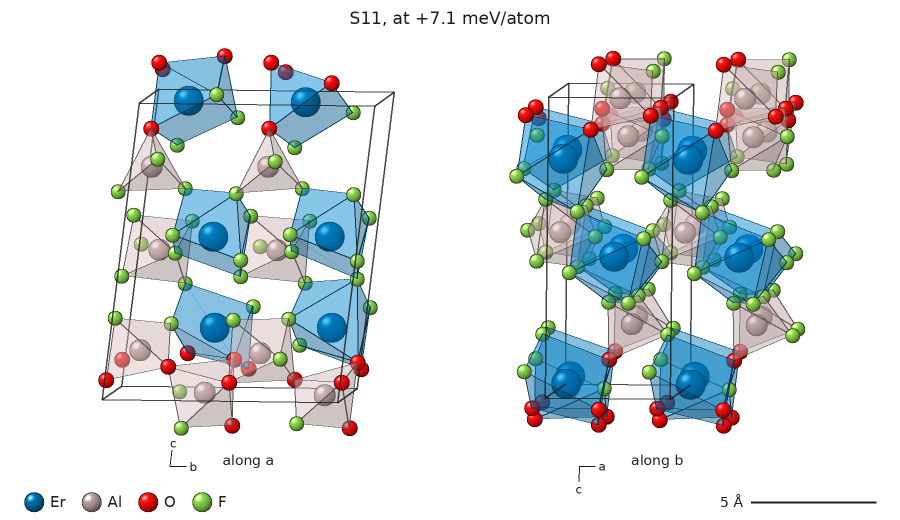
S11, at +7.1 meV/atom, seen along a (left) and along b (right), with its conventional cell outlined. Polyhedra are drawn round Er and Al.

S12, with 24 atoms in the cell that was calculated:
P1; a 4.996, b 5.075, c 11.757, α 89.1, β 87.9, γ 84.6
Er 0.165 0.998 0.529
Er 0.626 0.225 0.799
Er 0.164 0.197 0.044
Al 0.617 0.732 0.009
Al 0.170 0.726 0.867
Al 0.376 0.691 0.248
Al 0.695 0.458 0.481
O 0.408 0.963 0.907
O 0.434 0.880 0.130
O 0.920 0.885 0.974
O 0.409 0.487 0.955
F 0.157 0.853 0.341
F 0.374 0.098 0.672
F 0.377 0.588 0.750
F 0.635 0.604 0.336
F 0.798 0.463 0.091
F 0.839 0.745 0.524
F 0.819 0.292 0.613
F 0.999 0.317 0.419
F 0.264 0.404 0.206
F 0.956 0.895 0.758
F 0.526 0.173 0.448
F 0.964 0.429 0.867
F 0.382 0.607 0.529
Er has 7 O/F at 2.10–2.57 Å; Al has 4 to 6 O/F at 1.68–1.94 Å.
Volume 12.36 Å³/atom. Energy +8.4 meV/atom.
By those neighbours, the Er polyhedra share corners and edges with one another and form chains; the Al polyhedra share corners and edges with one another and form chains. All the bonds between cations and anions together form a three-dimensional network.

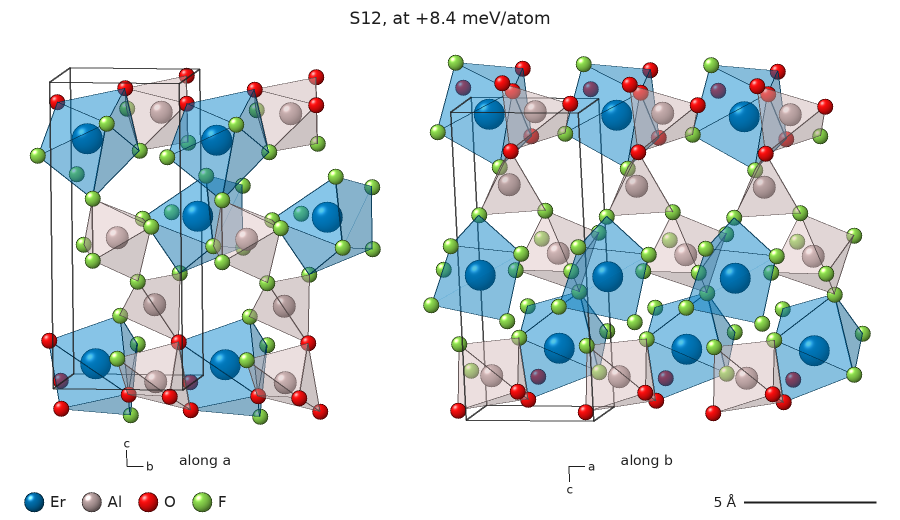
S12, at +8.4 meV/atom, seen along a (left) and along b (right), with its conventional cell outlined. Polyhedra are drawn round Er and Al.

S13, with 24 atoms in the cell that was calculated:
P1; a 4.877, b 5.080, c 12.163, α 89.9, β 82.0, γ 84.3
Er 0.727 0.888 0.034
Er 0.311 0.475 0.468
Er 0.247 0.910 0.788
Al 0.889 0.391 0.232
Al 0.774 0.408 0.863
Al 0.815 0.946 0.538
Al 0.192 0.416 0.000
O 0.012 0.647 0.896
O 0.973 0.574 0.117
O 0.509 0.562 0.974
O 0.998 0.172 0.944
F 0.132 0.334 0.319
F 0.565 0.057 0.651
F 0.002 0.264 0.744
F 0.607 0.550 0.313
F 0.338 0.149 0.085
F 0.639 0.652 0.533
F 0.073 0.765 0.621
F 0.597 0.115 0.447
F 0.789 0.097 0.195
F 0.580 0.580 0.764
F 0.012 0.220 0.537
F 0.559 0.107 0.868
F 0.054 0.813 0.420
Er has 7 O/F at 2.13–2.50 Å; Al has 4 to 6 O/F at 1.69–1.97 Å.
Volume 12.37 Å³/atom. Energy +8.7 meV/atom.
By those neighbours, the Er polyhedra share corners and edges with one another and form chains; the Al polyhedra share corners and edges with one another and form isolated groups and chains. All the bonds between cations and anions together form a three-dimensional network.

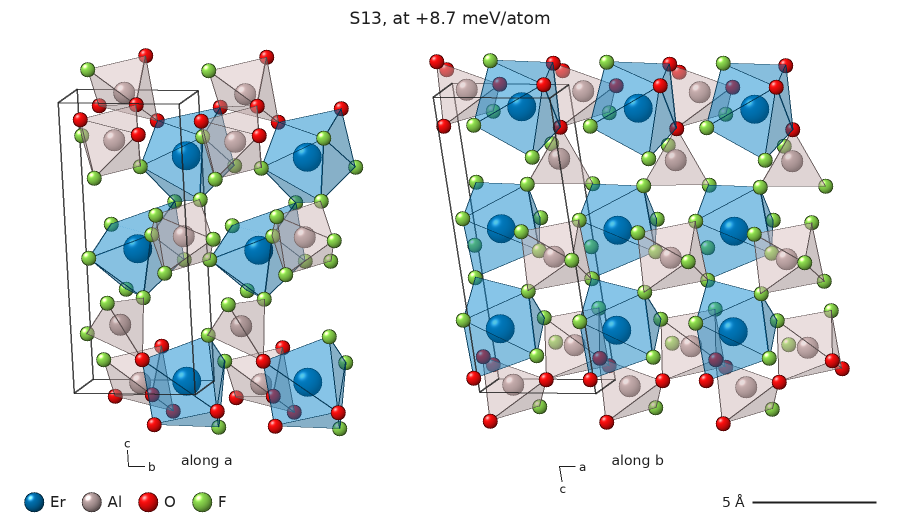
S13, at +8.7 meV/atom, seen along a (left) and along b (right), with its conventional cell outlined. Polyhedra are drawn round Er and Al.

S14, with 48 atoms in the cell that was calculated:
P1; a 5.052, b 9.936, c 12.097, α 95.9, β 101.7, γ 95.7
Er 0.324 0.855 0.040
Er 0.209 0.545 0.819
Er 0.569 0.906 0.509
Er 0.399 0.358 0.066
Er 0.235 0.047 0.793
Er 0.589 0.403 0.562
Al 0.025 0.617 0.489
Al 0.232 0.643 0.249
Al 0.775 0.827 0.853
Al 0.863 0.584 0.008
Al 0.019 0.126 0.466
Al 0.432 0.112 0.291
Al 0.732 0.323 0.871
Al 0.800 0.075 0.996
O 0.032 0.968 0.942
O 0.134 0.690 0.116
O 0.538 0.939 0.899
O 0.987 0.698 0.903
O 0.590 0.209 0.966
O 0.046 0.439 0.960
O 0.559 0.465 0.918
O 0.677 0.056 0.390
F 0.015 0.646 0.339
F 0.951 0.577 0.627
F 0.611 0.708 0.017
F 0.475 0.765 0.328
F 0.771 0.503 0.128
F 0.169 0.972 0.434
F 0.439 0.972 0.663
F 0.712 0.512 0.431
F 0.265 0.979 0.195
F 0.896 0.870 0.733
F 0.867 0.766 0.508
F 0.494 0.709 0.782
F 0.342 0.718 0.540
F 0.079 0.193 0.077
F 0.161 0.179 0.338
F 0.947 0.059 0.596
F 0.448 0.237 0.763
F 0.547 0.239 0.223
F 0.707 0.004 0.112
F 0.217 0.478 0.468
F 0.359 0.456 0.681
F 0.325 0.485 0.225
F 0.946 0.188 0.844
F 0.890 0.280 0.507
F 0.842 0.391 0.745
F 0.354 0.203 0.539
Er has 7 O/F at 2.08–2.56 Å; Al has 4 to 6 O/F at 1.70–1.94 Å.
Volume 12.23 Å³/atom. Energy +8.7 meV/atom.
By those neighbours, the Er polyhedra share corners and edges with one another and form chains; the Al polyhedra share corners and edges with one another and form chains. All the bonds between cations and anions together form a three-dimensional network.

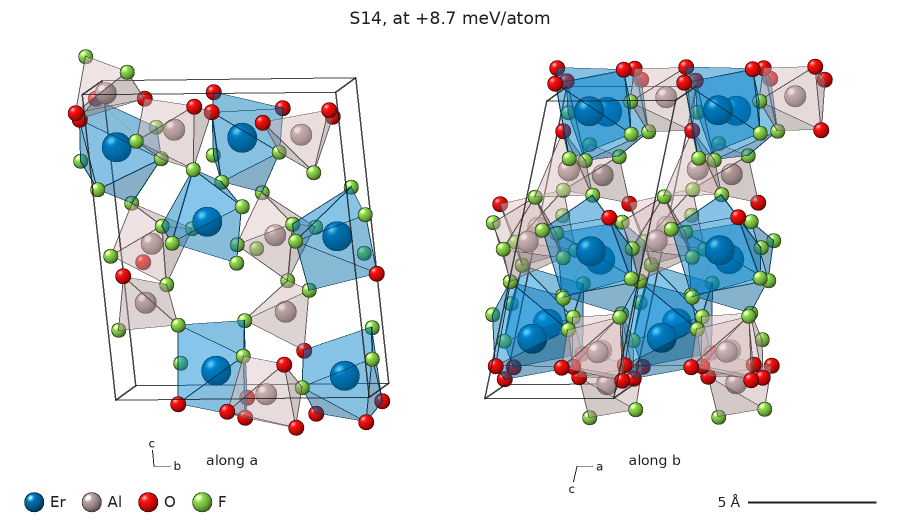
S14, at +8.7 meV/atom, seen along a (left) and along b (right), with its conventional cell outlined. Polyhedra are drawn round Er and Al.

S15, with 48 atoms in the cell that was calculated:
P1; a 6.658, b 7.442, c 12.159, α 96.1, β 95.9, γ 92.2
Er 0.911 0.395 0.024
Er 0.913 0.809 0.462
Er 0.141 0.607 0.805
Er 0.417 0.889 0.039
Er 0.415 0.315 0.463
Er 0.654 0.122 0.779
Al 0.580 0.562 0.225
Al 0.126 0.115 0.849
Al 0.895 0.325 0.535
Al 0.420 0.409 0.988
Al 0.071 0.066 0.228
Al 0.639 0.616 0.853
Al 0.391 0.826 0.529
Al 0.947 0.900 0.992
O 0.167 0.357 0.890
O 0.903 0.116 0.935
O 0.881 0.663 0.954
O 0.628 0.444 0.103
O 0.160 0.892 0.896
O 0.425 0.634 0.947
O 0.132 0.937 0.112
O 0.634 0.377 0.884
F 0.240 0.458 0.093
F 0.923 0.970 0.312
F 0.167 0.796 0.605
F 0.813 0.621 0.750
F 0.803 0.622 0.305
F 0.429 0.591 0.531
F 0.064 0.392 0.656
F 0.210 0.775 0.407
F 0.968 0.256 0.186
F 0.952 0.070 0.731
F 0.835 0.557 0.526
F 0.092 0.352 0.447
F 0.612 0.871 0.865
F 0.745 0.940 0.081
F 0.414 0.166 0.995
F 0.437 0.466 0.312
F 0.671 0.286 0.616
F 0.330 0.106 0.768
F 0.293 0.131 0.307
F 0.934 0.090 0.530
F 0.572 0.893 0.645
F 0.712 0.269 0.414
F 0.481 0.762 0.198
F 0.435 0.583 0.743
F 0.342 0.063 0.526
F 0.589 0.845 0.441
Er has 6 or 7 O/F at 2.11–2.65 Å (uncounted ones from 2.59); Al has 4 to 6 O/F at 1.69–2.00 Å.
Volume 12.40 Å³/atom. Energy +9.2 meV/atom.
By those neighbours, the Er polyhedra share corners and edges with one another and form isolated groups; the Al polyhedra share corners and edges with one another and form isolated groups and chains. All the bonds between cations and anions together form a three-dimensional network.

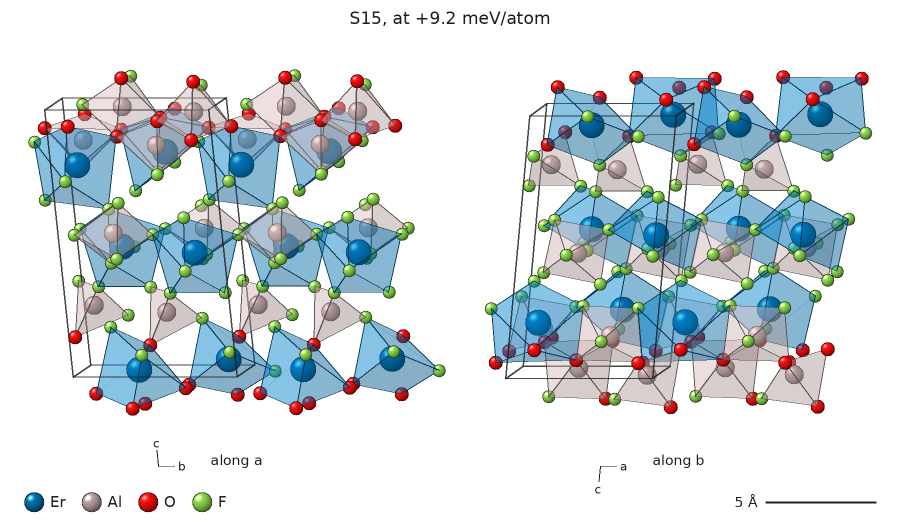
S15, at +9.2 meV/atom, seen along a (left) and along b (right), with its conventional cell outlined. Polyhedra are drawn round Er and Al.

S16, with 48 atoms in the cell that was calculated:
P1; a 5.082, b 9.975, c 12.014, α 78.5, β 78.3, γ 84.3
Er 0.693 0.868 0.955
Er 0.596 0.539 0.201
Er 0.948 0.884 0.477
Er 0.657 0.376 0.948
Er 0.556 0.047 0.199
Er 0.957 0.383 0.473
Al 0.456 0.604 0.519
Al 0.012 0.648 0.756
Al 0.073 0.831 0.143
Al 0.123 0.597 0.000
Al 0.453 0.102 0.525
Al 0.020 0.158 0.765
Al 0.130 0.328 0.138
Al 0.168 0.096 0.000
O 0.896 0.975 0.051
O 0.952 0.700 0.886
O 0.346 0.949 0.095
O 0.895 0.702 0.103
O 0.358 0.223 0.034
O 0.976 0.211 0.896
O 0.901 0.448 0.051
O 0.347 0.475 0.092
F 0.314 0.647 0.663
F 0.663 0.555 0.386
F 0.369 0.729 0.980
F 0.847 0.758 0.663
F 0.338 0.519 0.879
F 0.262 0.953 0.560
F 0.233 0.963 0.329
F 0.719 0.515 0.584
F 0.917 0.995 0.796
F 0.845 0.869 0.266
F 0.622 0.759 0.482
F 0.295 0.713 0.214
F 0.184 0.692 0.459
F 0.316 0.151 0.668
F 0.645 0.048 0.392
F 0.326 0.234 0.240
F 0.846 0.262 0.672
F 0.386 0.032 0.882
F 0.264 0.455 0.556
F 0.267 0.460 0.336
F 0.715 0.015 0.590
F 0.888 0.490 0.783
F 0.898 0.188 0.146
F 0.623 0.257 0.483
F 0.891 0.373 0.266
F 0.174 0.187 0.469
Er has 6 or 7 O/F at 2.11–2.49 Å; Al has 4 to 6 O/F at 1.69–1.94 Å.
Volume 12.15 Å³/atom. Energy +9.5 meV/atom.
By those neighbours, the Er polyhedra share corners and edges with one another and form chains; the Al polyhedra share corners and edges with one another and form chains. All the bonds between cations and anions together form a three-dimensional network.

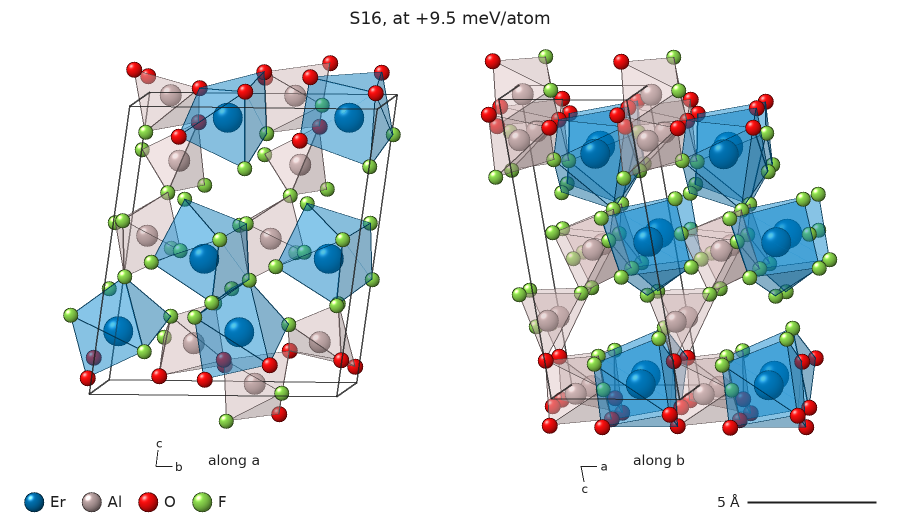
S16, at +9.5 meV/atom, seen along a (left) and along b (right), with its conventional cell outlined. Polyhedra are drawn round Er and Al.

S17, with 24 atoms in the cell that was calculated:
P1; a 5.048, b 5.064, c 12.121, α 100.0, β 99.2, γ 94.9
Er 0.257 0.639 0.966
Er 0.899 0.806 0.214
Er 0.244 0.425 0.479
Al 0.802 0.971 0.528
Al 0.689 0.734 0.758
Al 0.356 0.217 0.136
Al 0.734 0.094 0.995
O 0.563 0.939 0.108
O 0.571 0.825 0.882
O 0.045 0.975 0.058
O 0.496 0.334 0.017
F 0.715 0.962 0.670
F 0.898 0.050 0.394
F 0.608 0.466 0.232
F 0.485 0.487 0.665
F 0.913 0.292 0.914
F 0.099 0.810 0.560
F 0.112 0.611 0.342
F 0.976 0.292 0.588
F 0.014 0.675 0.795
F 0.252 0.133 0.266
F 0.495 0.102 0.487
F 0.123 0.493 0.127
F 0.632 0.644 0.471
Er has 7 O/F at 2.09–2.43 Å; Al has 4 to 6 O/F at 1.68–1.97 Å.
Volume 12.47 Å³/atom. Energy +9.9 meV/atom.
By those neighbours, the Er polyhedra share corners and edges with one another and form sheets; the Al polyhedra share corners and edges with one another and form chains. All the bonds between cations and anions together form a three-dimensional network.

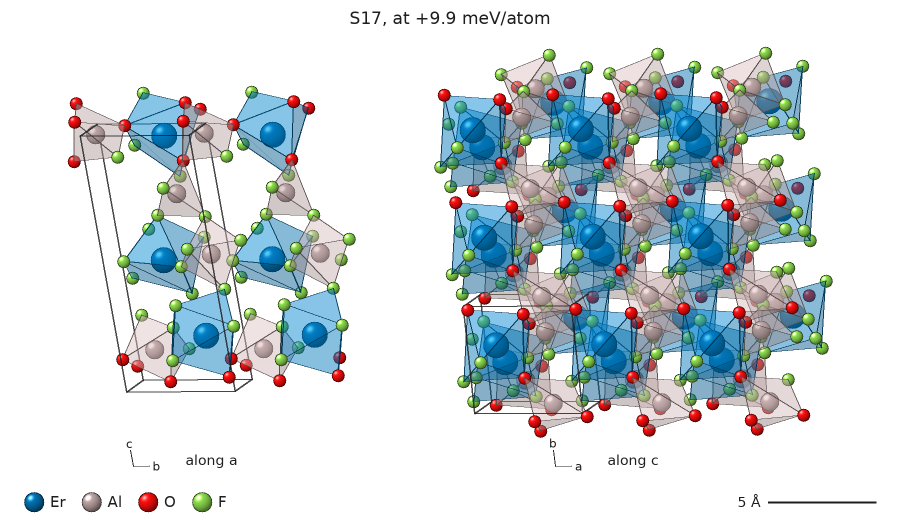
S17, at +9.9 meV/atom, seen along a (left) and along c (right), with its conventional cell outlined. Polyhedra are drawn round Er and Al.

S18, with 24 atoms in the cell that was calculated:
P1; a 5.042, b 5.073, c 11.977, α 87.3, β 79.1, γ 84.6
Er 0.279 0.375 0.034
Er 0.796 0.893 0.524
Er 0.899 0.355 0.792
Al 0.702 0.150 0.242
Al 0.378 0.897 0.861
Al 0.276 0.425 0.473
Al 0.756 0.931 0.004
O 0.584 0.148 0.897
O 0.577 0.125 0.121
O 0.065 0.091 0.949
O 0.542 0.690 0.969
F 0.724 0.896 0.336
F 0.806 0.131 0.662
F 0.619 0.702 0.751
F 0.492 0.372 0.329
F 0.936 0.690 0.085
F 0.006 0.250 0.442
F 0.058 0.550 0.606
F 0.155 0.721 0.411
F 0.019 0.248 0.203
F 0.262 0.073 0.744
F 0.544 0.575 0.517
F 0.151 0.620 0.864
F 0.408 0.119 0.523
Er has 7 O/F at 2.10–2.50 Å; Al has 4 to 6 O/F at 1.68–1.93 Å.
Volume 12.47 Å³/atom. Energy +10.0 meV/atom.
By those neighbours, the Er polyhedra share corners and edges with one another and form sheets; the Al polyhedra share corners and edges with one another and form chains. All the bonds between cations and anions together form a three-dimensional network.

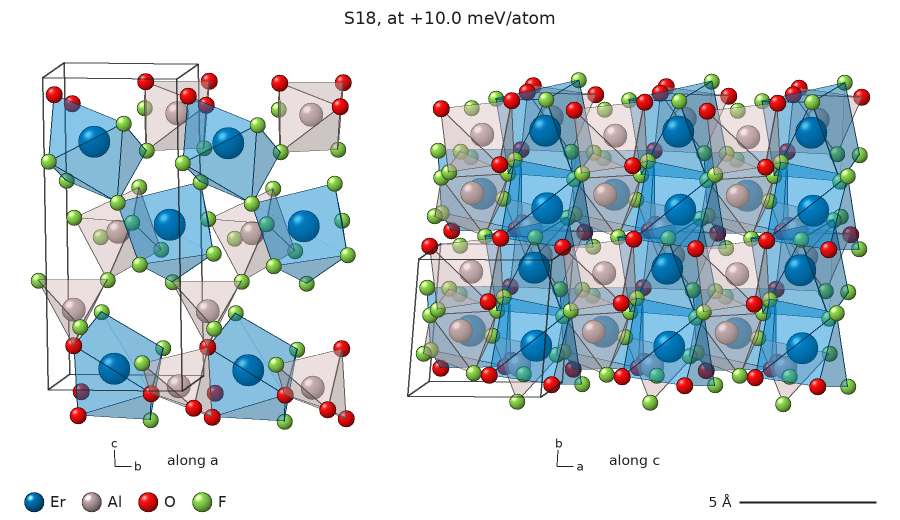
S18, at +10.0 meV/atom, seen along a (left) and along c (right), with its conventional cell outlined. Polyhedra are drawn round Er and Al.

S19, with 24 atoms in the cell that was calculated:
P1; a 6.132, b 6.845, c 7.468, α 88.5, β 83.0, γ 77.9
Er 0.752 0.577 0.847
Er 0.958 0.048 0.892
Er 0.489 0.104 0.580
Al 0.296 0.673 0.578
Al 0.339 0.167 0.112
Al 0.106 0.990 0.392
Al 0.243 0.699 0.131
O 0.296 0.151 0.352
O 0.181 0.726 0.364
O 0.172 0.976 0.113
O 0.162 0.950 0.631
F 0.995 0.719 0.010
F 0.297 0.432 0.104
F 0.447 0.427 0.529
F 0.389 0.647 0.807
F 0.553 0.769 0.514
F 0.743 0.280 0.735
F 0.715 0.899 0.772
F 0.314 0.181 0.863
F 0.914 0.344 0.014
F 0.057 0.571 0.672
F 0.820 0.079 0.409
F 0.626 0.093 0.073
F 0.535 0.685 0.095
Er has 7 or 8 O/F at 2.14–2.52 Å (uncounted ones from 2.55); Al has 5 or 6 O/F at 1.72–2.08 Å.
Volume 12.68 Å³/atom. Energy +10.2 meV/atom.

S20, with 24 atoms in the cell that was calculated:
P1; a 4.998, b 5.020, c 12.282, α 87.2, β 85.1, γ 84.2
Er 0.725 0.521 0.032
Er 0.176 0.197 0.461
Er 0.246 0.596 0.796
Al 0.170 0.694 0.234
Al 0.727 0.034 0.864
Al 0.697 0.644 0.535
Al 0.264 0.966 0.004
O 0.506 0.765 0.897
O 0.364 0.743 0.114
O 0.991 0.824 0.945
O 0.508 0.206 0.976
F 0.107 0.970 0.311
F 0.961 0.436 0.602
F 0.511 0.224 0.768
F 0.329 0.437 0.308
F 0.033 0.197 0.081
F 0.905 0.914 0.529
F 0.497 0.740 0.655
F 0.874 0.515 0.411
F 0.867 0.628 0.195
F 0.934 0.903 0.747
F 0.497 0.363 0.532
F 0.945 0.321 0.864
F 0.467 0.846 0.454
Er has 6 or 7 O/F at 2.13–2.45 Å; Al has 4 to 6 O/F at 1.70–1.96 Å.
Volume 12.72 Å³/atom. Energy +10.5 meV/atom.

S21, with 24 atoms in the cell that was calculated:
P1; a 4.932, b 5.059, c 12.399, α 80.5, β 80.1, γ 84.5
Er 0.521 0.673 0.972
Er 0.393 0.375 0.535
Er 0.487 0.044 0.219
Al 0.779 0.228 0.769
Al 0.953 0.579 0.139
Al 0.910 0.924 0.463
Al 0.948 0.196 0.001
O 0.696 0.369 0.110
O 0.772 0.351 0.890
O 0.778 0.889 0.063
O 0.170 0.438 0.022
F 0.084 0.224 0.682
F 0.168 0.829 0.356
F 0.123 0.327 0.232
F 0.552 0.416 0.693
F 0.221 0.014 0.921
F 0.671 0.029 0.578
F 0.658 0.125 0.379
F 0.095 0.216 0.460
F 0.709 0.900 0.804
F 0.742 0.679 0.261
F 0.712 0.642 0.473
F 0.238 0.809 0.137
F 0.120 0.731 0.559
Er has 6 or 7 O/F at 2.13–2.43 Å; Al has 4 to 6 O/F at 1.70–1.94 Å.
Volume 12.49 Å³/atom. Energy +10.5 meV/atom.

S22, with 48 atoms in the cell that was calculated:
P1; a 4.966, b 10.053, c 12.058, α 82.1, β 89.2, γ 83.8
Er 0.932 0.640 0.968
Er 0.329 0.846 0.539
Er 0.407 0.602 0.203
Er 0.889 0.142 0.965
Er 0.331 0.349 0.537
Er 0.452 0.098 0.202
Al 0.942 0.871 0.146
Al 0.438 0.559 0.771
Al 0.860 0.589 0.462
Al 0.382 0.911 0.002
Al 0.882 0.375 0.151
Al 0.402 0.062 0.764
Al 0.865 0.088 0.464
Al 0.427 0.403 0.008
O 0.158 0.007 0.106
O 0.267 0.526 0.894
O 0.181 0.774 0.048
O 0.660 0.509 0.058
O 0.163 0.474 0.111
O 0.232 0.023 0.886
O 0.667 0.982 0.054
O 0.664 0.258 0.103
F 0.484 0.935 0.687
F 0.663 0.658 0.344
F 0.703 0.427 0.265
F 0.260 0.701 0.699
F 0.609 0.811 0.919
F 0.066 0.723 0.469
F 0.146 0.505 0.384
F 0.621 0.669 0.550
F 0.744 0.606 0.801
F 0.158 0.774 0.254
F 0.673 0.443 0.472
F 0.733 0.731 0.136
F 0.029 0.999 0.591
F 0.483 0.436 0.686
F 0.666 0.161 0.346
F 0.740 0.926 0.258
F 0.235 0.205 0.693
F 0.655 0.339 0.899
F 0.073 0.224 0.464
F 0.146 0.001 0.392
F 0.626 0.171 0.553
F 0.704 0.107 0.803
F 0.107 0.246 0.226
F 0.669 0.945 0.473
F 0.203 0.273 0.996
F 0.029 0.498 0.586
Er has 6 or 7 O/F at 2.13–2.55 Å (uncounted ones from 2.65); Al has 4 to 6 O/F at 1.69–2.01 Å.
Volume 12.35 Å³/atom. Energy +10.6 meV/atom.

S23, with 24 atoms in the cell that was calculated:
P1; a 4.994, b 5.069, c 11.970, α 89.0, β 78.6, γ 84.8
Er 0.580 0.780 0.963
Er 0.285 0.049 0.476
Er 0.905 0.815 0.211
Al 0.484 0.305 0.137
Al 0.919 0.274 0.761
Al 0.735 0.588 0.528
Al 0.018 0.310 0.998
O 0.748 0.541 0.106
O 0.899 0.465 0.879
O 0.777 0.068 0.057
O 0.312 0.457 0.023
F 0.208 0.196 0.666
F 0.583 0.152 0.267
F 0.213 0.483 0.236
F 0.737 0.449 0.672
F 0.229 0.038 0.911
F 0.893 0.874 0.558
F 0.657 0.737 0.392
F 0.408 0.735 0.588
F 0.763 0.994 0.801
F 0.104 0.966 0.339
F 0.607 0.297 0.489
F 0.280 0.005 0.125
F 0.066 0.441 0.472
Er has 7 O/F at 2.09–2.43 Å; Al has 4 to 6 O/F at 1.68–1.98 Å.
Volume 12.33 Å³/atom. Energy +10.6 meV/atom.

S24, with 24 atoms in the cell that was calculated:
P1; a 4.820, b 5.171, c 11.478, α 83.6, β 86.9, γ 85.2
Er 0.603 0.514 0.077
Er 0.280 0.192 0.460
Er 0.313 0.505 0.783
Al 0.155 0.718 0.268
Al 0.705 0.991 0.865
Al 0.838 0.649 0.524
Al 0.220 0.020 0.001
O 0.424 0.777 0.911
O 0.326 0.839 0.133
O 0.495 0.239 0.946
O 0.099 0.575 0.413
F 0.887 0.854 0.001
F 0.093 0.033 0.316
F 0.083 0.415 0.624
F 0.573 0.151 0.734
F 0.394 0.410 0.251
F 0.022 0.292 0.060
F 0.025 0.910 0.567
F 0.583 0.678 0.645
F 0.852 0.640 0.213
F 0.912 0.730 0.804
F 0.661 0.364 0.497
F 0.022 0.176 0.853
F 0.608 0.871 0.435
Er has 6 or 7 O/F at 2.12–2.43 Å; Al has 5 or 6 O/F at 1.72–1.95 Å.
Volume 11.79 Å³/atom. Energy +11.0 meV/atom.

S26, with 24 atoms in the cell that was calculated:
P1; a 5.279, b 7.980, c 8.337, α 108.6, β 100.3, γ 99.0
Er 0.589 0.224 0.303
Er 0.036 0.452 0.074
Er 0.522 0.551 0.793
Al 0.672 0.048 0.798
Al 0.654 0.746 0.247
Al 0.223 0.741 0.476
Al 0.115 0.068 0.559
O 0.390 0.965 0.624
O 0.365 0.660 0.300
O 0.945 0.827 0.416
O 0.718 0.597 0.063
F 0.722 0.160 0.026
F 0.615 0.448 0.542
F 0.751 0.288 0.810
F 0.838 0.151 0.493
F 0.580 0.927 0.192
F 0.967 0.029 0.737
F 0.220 0.619 0.609
F 0.663 0.839 0.834
F 0.905 0.444 0.307
F 0.198 0.597 0.924
F 0.284 0.267 0.118
F 0.262 0.287 0.717
F 0.253 0.119 0.391
Er has 6 or 7 O/F at 2.16–2.51 Å; Al has 4 to 6 O/F at 1.70–1.88 Å.
Volume 13.28 Å³/atom. Energy +11.1 meV/atom.
By those neighbours, the Er polyhedra share corners and edges with one another and form sheets; the Al polyhedra share corners and edges with one another and form chains. All the bonds between cations and anions together form a three-dimensional network.

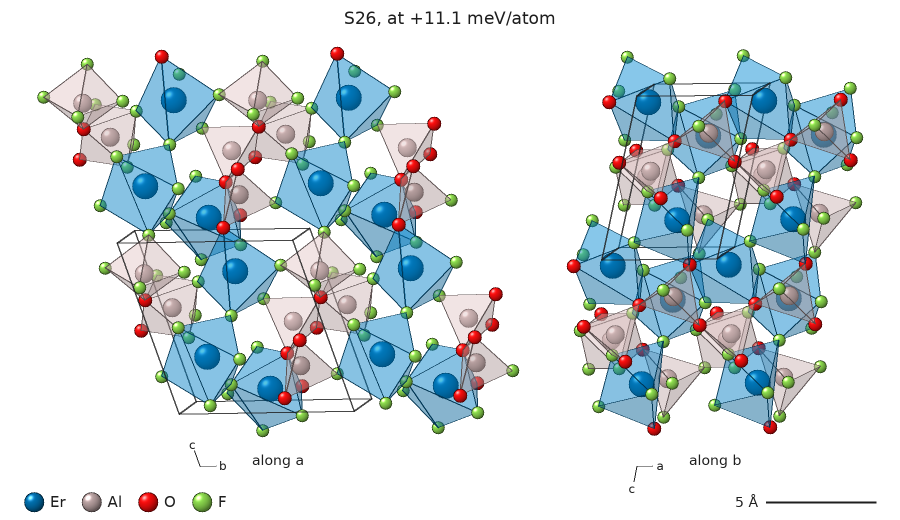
S26, at +11.1 meV/atom, seen along a (left) and along b (right), with its conventional cell outlined. Polyhedra are drawn round Er and Al.

S48, with 48 atoms in the cell that was calculated:
P1; a 7.724, b 8.045, c 10.232, α 88.6, β 88.1, γ 79.4
Er 0.737 0.252 0.458
Er 0.572 0.070 0.984
Er 0.934 0.427 0.971
Er 0.079 0.599 0.501
Er 0.243 0.755 0.990
Er 0.437 0.933 0.499
Al 0.360 0.444 0.203
Al 0.274 0.253 0.695
Al 0.843 0.943 0.255
Al 0.747 0.762 0.739
Al 0.082 0.927 0.657
Al 0.615 0.702 0.188
Al 0.421 0.600 0.654
Al 0.141 0.100 0.218
O 0.224 0.080 0.618
O 0.695 0.888 0.142
O 0.941 0.764 0.651
O 0.923 0.126 0.295
O 0.441 0.626 0.127
O 0.283 0.444 0.615
O 0.564 0.762 0.648
O 0.255 0.764 0.575
F 0.240 0.270 0.270
F 0.747 0.580 0.834
F 0.413 0.205 0.825
F 0.900 0.076 0.594
F 0.247 0.964 0.340
F 0.365 0.594 0.822
F 0.794 0.544 0.152
F 0.745 0.940 0.829
F 0.045 0.894 0.146
F 0.537 0.378 0.318
F 0.914 0.771 0.355
F 0.084 0.322 0.798
F 0.469 0.290 0.096
F 0.120 0.926 0.825
F 0.760 0.244 0.954
F 0.609 0.454 0.597
F 0.572 0.720 0.354
F 0.001 0.674 0.930
F 0.654 0.021 0.369
F 0.470 0.856 0.914
F 0.236 0.573 0.322
F 0.324 0.003 0.107
F 0.179 0.497 0.086
F 0.931 0.406 0.473
F 0.064 0.208 0.073
F 0.531 0.152 0.579
Er has 6 to 8 O/F at 2.12–2.54 Å; Al has 4 to 6 O/F at 1.71–1.91 Å.
Volume 13.01 Å³/atom. Energy +14.0 meV/atom.
By those neighbours, the Er polyhedra share corners and edges with one another and form chains; the Al polyhedra share corners with one another and form chains and sheets. All the bonds between cations and anions together form a three-dimensional network.

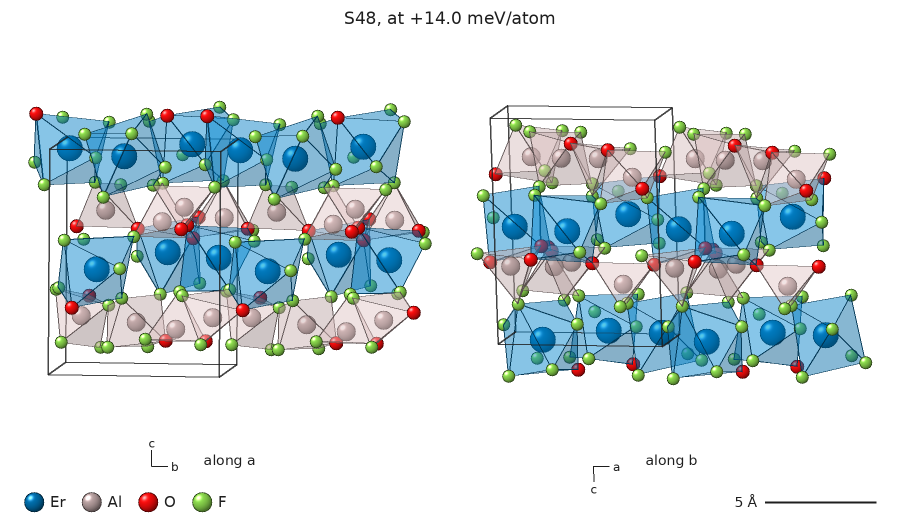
S48, at +14.0 meV/atom, seen along a (left) and along b (right), with its conventional cell outlined. Polyhedra are drawn round Er and Al.

The lowest state's formation energy from the elements is -3.926 eV per atom. It lies at +95.3 meV/atom against the lowest mixture of the competing phases that were tried.
